# Thermal conductivity of the lattice: K2Na2Ca10Ag3HgCl28, polymorph F1

The DFT runs are in VASP (r²SCAN+rVV10).

The nominal charges in K2Na2Ca10Ag3HgCl28 are K +1, Na +1, Ca +2, Ag +1, Hg +1 and Cl -1.

The phonons here are calculated in the learned interatomic potential that was used for the structure search.

Phonons carry heat in two ways. Each mode travels as a particle until it is scattered, which gives κ = Σ c·v·v·τ/V from its heat capacity c, group velocity v and lifetime τ. Where branches lie closer together than their widths, heat also passes between them like a wave. That second part, the coherence, comes from the terms of the Green–Kubo formula that join two different branches at one wave vector, each weighted by a Lorentzian of their difference in frequency with the sum of their widths. It is negligible in simple crystals, but its share grows with temperature, and it can dominate in large or soft cells. Both need the modes' widths, and so the cubic part of the energy.

Polymorph F1's values are those of ordering F1-1 (P1, 46 atoms) alone. It stands for 100% of the weight at 300 K, which is its own and that of any other orderings that weren't calculated and are assigned to it. It is periodic, so disorder among the sites isn't included.

## Polymorph F1

The structure (46 atoms in the primitive cell) is at rest in the potential, and its harmonic constants come from a supercell of 1656 atoms.

### How anharmonic it is

Six supercells were drawn at each temperature from the harmonic phonons' own distribution of displacements, with zero-point motion and without modes under 0.3 THz. The measure is the rms of the force that the harmonic constants miss, over the rms of the whole force. The test's supercell is smaller than the phonons', and has harmonic constants of its own. Perturbation theory is taken here to be rough where that passes 0.4.

| T (K) | All atoms | Na | Cl | K | Ca | Ag | Hg |
| --- | --- | --- | --- | --- | --- | --- | --- |
| 100 | 0.220 | 0.334 | 0.213 | 0.244 | 0.211 | 0.307 | 0.205 |
| 300 | 0.371 | 0.469 | 0.367 | 0.455 | 0.290 | 0.531 | 0.612 |
| 600 | 0.549 | 0.745 | 0.544 | 0.556 | 0.402 | 0.729 | 0.591 |

### Third-order force constants

Each atom of the primitive cell was moved by ±0.03 Å along each axis, together with each atom within 6.38 Å of it, in a supercell of 138 atoms. That took 70,488 supercells. From the force F on a third atom, Φ = −[F(+,+) − F(+,−) − F(−,+) + F(−,−)]/(4h²), where h is the step. The constants were kept for the 41,200 ordered sets of three atoms, the first in the primitive cell, that all lie within that range of one another. They should not depend on the order of the three, and averaging over the orders changed them by 3.02%. They should also sum to zero over any one atom, since moving the whole crystal costs nothing. The cut-off breaks that rule slightly, and restoring it changed them by 1.30%.

### Widths

A mode decays into two others, or merges with one, at a rate given by the golden rule, and its width is that rate over 2π. The sum runs over a mesh of 96 wave vectors, of which 52 are distinct, with tetrahedra for the conservation of energy. Natural isotopes add a width that doesn't depend on temperature. Widths here are full widths in THz, and a lifetime is τ = 1/(2π × width). These are the optical modes at Γ. The rule fails for a mode that is wider than its frequency, and overstates the isotopes' width in a flat branch. No separate long-range electric term is added to the phonons, so the splitting of longitudinal from transverse optical modes is missing at Γ and rough near it.

| Mode | THz | Width at 100 K | 300 K | 600 K | From isotopes | Lifetime at 300 K (ps) |
| --- | --- | --- | --- | --- | --- | --- |
| 4 | 0.85 | 0.0198 | 0.0649 | 0.1310 | 0.0002 | 2.45 |
| 5 | 0.93 | 0.0358 | 0.1164 | 0.2347 | 0.0002 | 1.37 |
| 6 | 0.98 | 0.0266 | 0.0897 | 0.1817 | 0.0001 | 1.77 |
| 7 | 1.02 | 0.0347 | 0.1145 | 0.2313 | 0.0002 | 1.39 |
| 8 | 1.16 | 0.0257 | 0.0868 | 0.1758 | 0.0001 | 1.83 |
| 9 | 1.21 | 0.0390 | 0.1299 | 0.2625 | 0.0002 | 1.22 |
| 10 | 1.27 | 0.0273 | 0.0930 | 0.1885 | 0.0004 | 1.70 |
| 11 | 1.30 | 0.0597 | 0.1961 | 0.3958 | 0.0003 | 0.811 |
| 12 | 1.38 | 0.0248 | 0.0860 | 0.1745 | 0.0003 | 1.84 |
| 13 | 1.49 | 0.0749 | 0.2514 | 0.5086 | 0.0003 | 0.632 |
| 14 | 1.56 | 0.0502 | 0.1688 | 0.3417 | 0.0003 | 0.941 |
| 15 | 1.57 | 0.0363 | 0.1237 | 0.2507 | 0.0004 | 1.28 |
| 16 | 1.60 | 0.0471 | 0.1578 | 0.3195 | 0.0002 | 1.01 |
| 17 | 1.67 | 0.0474 | 0.1546 | 0.3119 | 0.0002 | 1.03 |
| 18 | 1.73 | 0.0504 | 0.1715 | 0.3476 | 0.0001 | 0.927 |
| 19 | 1.81 | 0.0531 | 0.1749 | 0.3534 | 0.0008 | 0.906 |
| 20 | 1.81 | 0.0426 | 0.1439 | 0.2914 | 0.0005 | 1.10 |
| 21 | 1.90 | 0.0529 | 0.1703 | 0.3432 | 0.0014 | 0.927 |
| 22 | 1.95 | 0.0585 | 0.1906 | 0.3847 | 0.0009 | 0.831 |
| 23 | 1.96 | 0.0570 | 0.1935 | 0.3922 | 0.0013 | 0.817 |
| 24 | 2.02 | 0.0507 | 0.1677 | 0.3389 | 0.0008 | 0.945 |
| 25 | 2.12 | 0.0499 | 0.1660 | 0.3357 | 0.0026 | 0.944 |
| 26 | 2.14 | 0.0390 | 0.1318 | 0.2669 | 0.0014 | 1.20 |
| 27 | 2.27 | 0.0607 | 0.1961 | 0.3954 | 0.0010 | 0.807 |
| 28 | 2.28 | 0.0480 | 0.1657 | 0.3365 | 0.0010 | 0.954 |
| 29 | 2.39 | 0.0568 | 0.1900 | 0.3846 | 0.0010 | 0.833 |
| 30 | 2.40 | 0.0717 | 0.2357 | 0.4761 | 0.0016 | 0.671 |
| 31 | 2.45 | 0.0468 | 0.1590 | 0.3222 | 0.0030 | 0.983 |
| 32 | 2.50 | 0.0514 | 0.1700 | 0.3437 | 0.0012 | 0.930 |
| 33 | 2.53 | 0.0853 | 0.2788 | 0.5629 | 0.0012 | 0.569 |
| 34 | 2.60 | 0.0521 | 0.1715 | 0.3466 | 0.0027 | 0.914 |
| 35 | 2.63 | 0.0644 | 0.2080 | 0.4196 | 0.0017 | 0.759 |
| 36 | 2.68 | 0.0747 | 0.2403 | 0.4844 | 0.0020 | 0.657 |
| 37 | 2.70 | 0.0854 | 0.2806 | 0.5668 | 0.0012 | 0.565 |
| 38 | 2.71 | 0.0905 | 0.3005 | 0.6077 | 0.0012 | 0.528 |
| 39 | 2.78 | 0.0799 | 0.2585 | 0.5215 | 0.0026 | 0.610 |
| 40 | 2.80 | 0.0776 | 0.2472 | 0.4978 | 0.0007 | 0.642 |
| 41 | 2.89 | 0.1468 | 0.4684 | 0.9434 | 0.0018 | 0.338 |
| 42 | 2.93 | 0.0807 | 0.2606 | 0.5257 | 0.0007 | 0.609 |
| 43 | 2.98 | 0.1064 | 0.3419 | 0.6893 | 0.0013 | 0.464 |
| 44 | 3.01 | 0.0915 | 0.2988 | 0.6032 | 0.0020 | 0.529 |
| 45 | 3.05 | 0.0872 | 0.2795 | 0.5633 | 0.0016 | 0.566 |
| 46 | 3.10 | 0.1025 | 0.3268 | 0.6583 | 0.0021 | 0.484 |
| 47 | 3.15 | 0.0594 | 0.1944 | 0.3928 | 0.0017 | 0.812 |
| 48 | 3.23 | 0.1047 | 0.3315 | 0.6672 | 0.0016 | 0.478 |
| 49 | 3.25 | 0.1046 | 0.3320 | 0.6686 | 0.0032 | 0.475 |
| 50 | 3.31 | 0.0647 | 0.2071 | 0.4174 | 0.0021 | 0.761 |
| 51 | 3.36 | 0.0573 | 0.1895 | 0.3834 | 0.0019 | 0.832 |
| 52 | 3.39 | 0.0878 | 0.2774 | 0.5584 | 0.0028 | 0.568 |
| 53 | 3.48 | 0.0978 | 0.3109 | 0.6261 | 0.0022 | 0.508 |
| 54 | 3.49 | 0.0483 | 0.1577 | 0.3187 | 0.0012 | 1.00 |
| 55 | 3.54 | 0.0985 | 0.3085 | 0.6205 | 0.0023 | 0.512 |
| 56 | 3.61 | 0.1076 | 0.3354 | 0.6741 | 0.0041 | 0.469 |
| 57 | 3.63 | 0.0670 | 0.2162 | 0.4362 | 0.0048 | 0.720 |
| 58 | 3.69 | 0.0934 | 0.2928 | 0.5890 | 0.0030 | 0.538 |
| 59 | 3.73 | 0.1192 | 0.3636 | 0.7291 | 0.0057 | 0.431 |
| 60 | 3.75 | 0.0937 | 0.2918 | 0.5865 | 0.0022 | 0.541 |
| 61 | 3.82 | 0.1140 | 0.3486 | 0.6992 | 0.0005 | 0.456 |
| 62 | 3.89 | 0.0868 | 0.2721 | 0.5474 | 0.0007 | 0.583 |
| 63 | 3.90 | 0.0782 | 0.2469 | 0.4970 | 0.0037 | 0.635 |
| 64 | 3.94 | 0.1536 | 0.4707 | 0.9445 | 0.0012 | 0.337 |
| 65 | 4.05 | 0.1175 | 0.3633 | 0.7297 | 0.0013 | 0.437 |
| 66 | 4.10 | 0.0995 | 0.3059 | 0.6140 | 0.0029 | 0.515 |
| 67 | 4.17 | 0.0888 | 0.2700 | 0.5414 | 0.0041 | 0.581 |
| 68 | 4.19 | 0.1293 | 0.3891 | 0.7791 | 0.0030 | 0.406 |
| 69 | 4.27 | 0.1863 | 0.5459 | 1.0899 | 0.0063 | 0.288 |
| 70 | 4.31 | 0.1243 | 0.3695 | 0.7390 | 0.0038 | 0.426 |
| 71 | 4.34 | 0.0886 | 0.2705 | 0.5427 | 0.0035 | 0.581 |
| 72 | 4.45 | 0.0979 | 0.2942 | 0.5892 | 0.0026 | 0.536 |
| 73 | 4.48 | 0.1094 | 0.3236 | 0.6469 | 0.0046 | 0.485 |
| 74 | 4.53 | 0.1309 | 0.3868 | 0.7732 | 0.0044 | 0.407 |
| 75 | 4.60 | 0.0992 | 0.2948 | 0.5897 | 0.0029 | 0.535 |
| 76 | 4.64 | 0.1239 | 0.3654 | 0.7302 | 0.0046 | 0.430 |
| 77 | 4.70 | 0.1598 | 0.4633 | 0.9242 | 0.0036 | 0.341 |
| 78 | 4.74 | 0.1427 | 0.4164 | 0.8312 | 0.0026 | 0.380 |
| 79 | 4.76 | 0.1203 | 0.3531 | 0.7053 | 0.0036 | 0.446 |
| 80 | 4.80 | 0.1296 | 0.3794 | 0.7576 | 0.0037 | 0.415 |
| 81 | 4.86 | 0.0970 | 0.2881 | 0.5763 | 0.0065 | 0.540 |
| 82 | 4.93 | 0.1122 | 0.3269 | 0.6525 | 0.0048 | 0.480 |
| 83 | 4.97 | 0.0850 | 0.2540 | 0.5086 | 0.0055 | 0.613 |
| 84 | 5.02 | 0.0786 | 0.2393 | 0.4803 | 0.0106 | 0.637 |
| 85 | 5.04 | 0.1084 | 0.3219 | 0.6440 | 0.0048 | 0.487 |
| 86 | 5.10 | 0.0787 | 0.2353 | 0.4712 | 0.0060 | 0.660 |
| 87 | 5.11 | 0.0972 | 0.2816 | 0.5618 | 0.0058 | 0.554 |
| 88 | 5.20 | 0.0872 | 0.2534 | 0.5058 | 0.0140 | 0.595 |
| 89 | 5.24 | 0.1591 | 0.4509 | 0.8972 | 0.0087 | 0.346 |
| 90 | 5.30 | 0.1187 | 0.3428 | 0.6836 | 0.0091 | 0.452 |
| 91 | 5.34 | 0.1158 | 0.3391 | 0.6773 | 0.0071 | 0.460 |
| 92 | 5.38 | 0.0975 | 0.2882 | 0.5764 | 0.0063 | 0.540 |
| 93 | 5.41 | 0.0999 | 0.2912 | 0.5813 | 0.0059 | 0.536 |
| 94 | 5.52 | 0.1358 | 0.3855 | 0.7673 | 0.0078 | 0.405 |
| 95 | 5.55 | 0.1214 | 0.3460 | 0.6889 | 0.0082 | 0.449 |
| 96 | 5.65 | 0.1490 | 0.4211 | 0.8378 | 0.0074 | 0.371 |
| 97 | 5.69 | 0.0755 | 0.2248 | 0.4499 | 0.0065 | 0.688 |
| 98 | 5.73 | 0.0855 | 0.2521 | 0.5041 | 0.0092 | 0.609 |
| 99 | 5.77 | 0.0889 | 0.2574 | 0.5135 | 0.0078 | 0.600 |
| 100 | 5.82 | 0.1335 | 0.3759 | 0.7475 | 0.0085 | 0.414 |
| 101 | 5.90 | 0.1267 | 0.3554 | 0.7064 | 0.0056 | 0.441 |
| 102 | 6.00 | 0.0977 | 0.2742 | 0.5451 | 0.0067 | 0.566 |
| 103 | 6.09 | 0.0997 | 0.2776 | 0.5514 | 0.0128 | 0.548 |
| 104 | 6.18 | 0.1086 | 0.3009 | 0.5972 | 0.0051 | 0.520 |
| 105 | 6.24 | 0.1215 | 0.3338 | 0.6618 | 0.0047 | 0.470 |
| 106 | 6.28 | 0.1152 | 0.3192 | 0.6336 | 0.0113 | 0.481 |
| 107 | 6.33 | 0.0726 | 0.2032 | 0.4038 | 0.0123 | 0.739 |
| 108 | 6.39 | 0.0793 | 0.2198 | 0.4363 | 0.0076 | 0.700 |
| 109 | 6.41 | 0.1067 | 0.2970 | 0.5898 | 0.0092 | 0.520 |
| 110 | 6.50 | 0.0955 | 0.2647 | 0.5253 | 0.0026 | 0.595 |
| 111 | 6.54 | 0.0944 | 0.2609 | 0.5177 | 0.0105 | 0.586 |
| 112 | 6.61 | 0.0853 | 0.2364 | 0.4692 | 0.0158 | 0.631 |
| 113 | 6.66 | 0.0831 | 0.2282 | 0.4526 | 0.0094 | 0.670 |
| 114 | 6.72 | 0.0686 | 0.1886 | 0.3740 | 0.0231 | 0.752 |
| 115 | 6.76 | 0.0859 | 0.2358 | 0.4675 | 0.0159 | 0.632 |
| 116 | 6.84 | 0.0763 | 0.2073 | 0.4104 | 0.0064 | 0.745 |
| 117 | 6.89 | 0.0761 | 0.2059 | 0.4075 | 0.0122 | 0.730 |
| 118 | 7.09 | 0.0811 | 0.2186 | 0.4324 | 0.0020 | 0.721 |
| 119 | 7.29 | 0.0768 | 0.2023 | 0.3990 | 0.0077 | 0.758 |
| 120 | 7.31 | 0.0786 | 0.2074 | 0.4091 | 0.0110 | 0.729 |
| 121 | 7.49 | 0.0774 | 0.2047 | 0.4040 | 0.0091 | 0.745 |
| 122 | 7.52 | 0.0759 | 0.1985 | 0.3912 | 0.0278 | 0.703 |
| 123 | 7.59 | 0.0771 | 0.2019 | 0.3980 | 0.0169 | 0.727 |
| 124 | 7.60 | 0.0756 | 0.1984 | 0.3913 | 0.0233 | 0.718 |
| 125 | 7.61 | 0.0591 | 0.1571 | 0.3102 | 0.0371 | 0.819 |
| 126 | 7.67 | 0.0651 | 0.1715 | 0.3382 | 0.0212 | 0.826 |
| 127 | 7.75 | 0.0691 | 0.1803 | 0.3553 | 0.0133 | 0.822 |
| 128 | 7.81 | 0.0668 | 0.1726 | 0.3396 | 0.0210 | 0.822 |
| 129 | 7.86 | 0.0687 | 0.1782 | 0.3509 | 0.0154 | 0.822 |
| 130 | 7.87 | 0.0773 | 0.1994 | 0.3924 | 0.0165 | 0.737 |
| 131 | 7.92 | 0.0722 | 0.1851 | 0.3639 | 0.0104 | 0.814 |
| 132 | 8.00 | 0.0693 | 0.1758 | 0.3451 | 0.0106 | 0.854 |
| 133 | 8.07 | 0.0713 | 0.1812 | 0.3558 | 0.0094 | 0.835 |
| 134 | 8.19 | 0.0920 | 0.2293 | 0.4491 | 0.0144 | 0.653 |
| 135 | 8.26 | 0.0862 | 0.2150 | 0.4211 | 0.0129 | 0.698 |
| 136 | 8.32 | 0.0741 | 0.1835 | 0.3591 | 0.0144 | 0.804 |
| 137 | 8.48 | 0.0910 | 0.2263 | 0.4430 | 0.0068 | 0.683 |
| 138 | 8.61 | 0.0954 | 0.2357 | 0.4610 | 0.0085 | 0.652 |

Over the whole mesh at 300 K, with the branches numbered by frequency and the means weighted by heat capacity:

| Branch | Mean THz | Heat capacity (kJ/(m³ K)) | Mean speed (km/s) | Mean width (THz) | Particle conductivity (mW/(m K)) |
| --- | --- | --- | --- | --- | --- |
| 1 | 0.69 | 11.6 | 0.774 | 0.0413 | 29.9 |
| 2 | 0.78 | 11.6 | 0.821 | 0.0604 | 31.6 |
| 3 | 0.88 | 11.6 | 0.414 | 0.0736 | 5.1 |
| 4 | 0.96 | 11.7 | 0.310 | 0.0796 | 1.5 |
| 5 | 1.02 | 11.7 | 0.317 | 0.0908 | 1.1 |
| 6 | 1.09 | 11.7 | 0.419 | 0.0907 | 1.7 |
| 7 | 1.16 | 11.7 | 0.461 | 0.0963 | 2.4 |
| 8 | 1.23 | 11.7 | 0.301 | 0.1016 | 0.8 |
| 9 | 1.28 | 11.7 | 0.303 | 0.1101 | 0.8 |
| 10 | 1.34 | 11.7 | 0.270 | 0.1171 | 0.5 |
| 11 | 1.39 | 11.7 | 0.292 | 0.1323 | 0.6 |
| 12 | 1.45 | 11.7 | 0.382 | 0.1441 | 0.9 |
| 13 | 1.51 | 11.7 | 0.284 | 0.1476 | 0.5 |
| 14 | 1.57 | 11.7 | 0.270 | 0.1496 | 0.5 |
| 15 | 1.62 | 11.7 | 0.274 | 0.1696 | 0.4 |
| 16 | 1.68 | 11.6 | 0.331 | 0.1599 | 0.6 |
| 17 | 1.73 | 11.6 | 0.313 | 0.1635 | 0.5 |
| 18 | 1.79 | 11.6 | 0.289 | 0.1780 | 0.4 |
| 19 | 1.84 | 11.6 | 0.280 | 0.1691 | 0.4 |
| 20 | 1.88 | 11.6 | 0.294 | 0.1629 | 0.4 |
| 21 | 1.94 | 11.6 | 0.307 | 0.1644 | 0.5 |
| 22 | 1.98 | 11.6 | 0.266 | 0.1579 | 0.4 |
| 23 | 2.03 | 11.6 | 0.256 | 0.1715 | 0.3 |
| 24 | 2.08 | 11.6 | 0.330 | 0.1668 | 0.6 |
| 25 | 2.13 | 11.6 | 0.275 | 0.1614 | 0.4 |
| 26 | 2.18 | 11.6 | 0.257 | 0.1653 | 0.3 |
| 27 | 2.24 | 11.6 | 0.291 | 0.1825 | 0.4 |
| 28 | 2.28 | 11.6 | 0.247 | 0.1884 | 0.3 |
| 29 | 2.33 | 11.6 | 0.288 | 0.2079 | 0.3 |
| 30 | 2.37 | 11.6 | 0.272 | 0.2015 | 0.3 |
| 31 | 2.41 | 11.6 | 0.259 | 0.1924 | 0.3 |
| 32 | 2.45 | 11.6 | 0.293 | 0.2021 | 0.3 |
| 33 | 2.50 | 11.6 | 0.304 | 0.2143 | 0.3 |
| 34 | 2.54 | 11.6 | 0.325 | 0.2135 | 0.4 |
| 35 | 2.58 | 11.6 | 0.296 | 0.2121 | 0.4 |
| 36 | 2.63 | 11.5 | 0.309 | 0.2111 | 0.4 |
| 37 | 2.67 | 11.5 | 0.289 | 0.2228 | 0.3 |
| 38 | 2.72 | 11.5 | 0.280 | 0.2329 | 0.3 |
| 39 | 2.77 | 11.5 | 0.280 | 0.2539 | 0.3 |
| 40 | 2.82 | 11.5 | 0.265 | 0.2655 | 0.2 |
| 41 | 2.86 | 11.5 | 0.250 | 0.2723 | 0.2 |
| 42 | 2.90 | 11.5 | 0.321 | 0.2744 | 0.3 |
| 43 | 2.95 | 11.5 | 0.307 | 0.2724 | 0.3 |
| 44 | 3.00 | 11.5 | 0.332 | 0.2610 | 0.4 |
| 45 | 3.04 | 11.5 | 0.285 | 0.2558 | 0.3 |
| 46 | 3.09 | 11.5 | 0.299 | 0.2629 | 0.3 |
| 47 | 3.14 | 11.5 | 0.290 | 0.2527 | 0.3 |
| 48 | 3.19 | 11.5 | 0.328 | 0.2634 | 0.3 |
| 49 | 3.24 | 11.5 | 0.284 | 0.2576 | 0.3 |
| 50 | 3.28 | 11.5 | 0.276 | 0.2703 | 0.3 |
| 51 | 3.33 | 11.4 | 0.230 | 0.2542 | 0.2 |
| 52 | 3.38 | 11.4 | 0.280 | 0.2719 | 0.2 |
| 53 | 3.43 | 11.4 | 0.306 | 0.2752 | 0.3 |
| 54 | 3.47 | 11.4 | 0.291 | 0.2777 | 0.2 |
| 55 | 3.53 | 11.4 | 0.274 | 0.2829 | 0.2 |
| 56 | 3.58 | 11.4 | 0.289 | 0.2879 | 0.2 |
| 57 | 3.62 | 11.4 | 0.237 | 0.2927 | 0.2 |
| 58 | 3.68 | 11.4 | 0.295 | 0.3170 | 0.2 |
| 59 | 3.74 | 11.4 | 0.279 | 0.3054 | 0.2 |
| 60 | 3.79 | 11.4 | 0.290 | 0.3103 | 0.2 |
| 61 | 3.86 | 11.4 | 0.308 | 0.3112 | 0.3 |
| 62 | 3.91 | 11.3 | 0.277 | 0.3098 | 0.2 |
| 63 | 3.96 | 11.3 | 0.303 | 0.3179 | 0.2 |
| 64 | 4.02 | 11.3 | 0.291 | 0.3239 | 0.2 |
| 65 | 4.08 | 11.3 | 0.277 | 0.3373 | 0.2 |
| 66 | 4.14 | 11.3 | 0.292 | 0.3372 | 0.2 |
| 67 | 4.18 | 11.3 | 0.273 | 0.3400 | 0.2 |
| 68 | 4.23 | 11.3 | 0.263 | 0.3295 | 0.2 |
| 69 | 4.28 | 11.3 | 0.258 | 0.3456 | 0.1 |
| 70 | 4.33 | 11.3 | 0.254 | 0.3269 | 0.2 |
| 71 | 4.38 | 11.3 | 0.259 | 0.3447 | 0.2 |
| 72 | 4.42 | 11.2 | 0.335 | 0.3613 | 0.3 |
| 73 | 4.47 | 11.2 | 0.266 | 0.3590 | 0.2 |
| 74 | 4.52 | 11.2 | 0.274 | 0.3542 | 0.2 |
| 75 | 4.57 | 11.2 | 0.326 | 0.3367 | 0.2 |
| 76 | 4.61 | 11.2 | 0.263 | 0.3413 | 0.2 |
| 77 | 4.65 | 11.2 | 0.277 | 0.3633 | 0.2 |
| 78 | 4.70 | 11.2 | 0.272 | 0.3673 | 0.2 |
| 79 | 4.75 | 11.2 | 0.272 | 0.3760 | 0.1 |
| 80 | 4.80 | 11.2 | 0.240 | 0.3437 | 0.1 |
| 81 | 4.84 | 11.2 | 0.236 | 0.3215 | 0.1 |
| 82 | 4.90 | 11.1 | 0.262 | 0.3321 | 0.2 |
| 83 | 4.95 | 11.1 | 0.254 | 0.3196 | 0.2 |
| 84 | 5.00 | 11.1 | 0.262 | 0.3076 | 0.2 |
| 85 | 5.04 | 11.1 | 0.292 | 0.3183 | 0.2 |
| 86 | 5.09 | 11.1 | 0.280 | 0.3108 | 0.2 |
| 87 | 5.14 | 11.1 | 0.251 | 0.3148 | 0.2 |
| 88 | 5.19 | 11.1 | 0.281 | 0.3131 | 0.2 |
| 89 | 5.23 | 11.1 | 0.320 | 0.3302 | 0.2 |
| 90 | 5.28 | 11.0 | 0.305 | 0.3222 | 0.2 |
| 91 | 5.32 | 11.0 | 0.313 | 0.3235 | 0.2 |
| 92 | 5.36 | 11.0 | 0.349 | 0.3173 | 0.3 |
| 93 | 5.41 | 11.0 | 0.313 | 0.3249 | 0.2 |
| 94 | 5.45 | 11.0 | 0.351 | 0.3114 | 0.3 |
| 95 | 5.51 | 11.0 | 0.309 | 0.3510 | 0.2 |
| 96 | 5.57 | 11.0 | 0.287 | 0.3424 | 0.2 |
| 97 | 5.63 | 11.0 | 0.290 | 0.3243 | 0.2 |
| 98 | 5.68 | 10.9 | 0.278 | 0.3357 | 0.2 |
| 99 | 5.74 | 10.9 | 0.249 | 0.3381 | 0.1 |
| 100 | 5.81 | 10.9 | 0.276 | 0.3525 | 0.2 |
| 101 | 5.87 | 10.9 | 0.323 | 0.3335 | 0.3 |
| 102 | 5.96 | 10.9 | 0.281 | 0.3356 | 0.2 |
| 103 | 6.03 | 10.9 | 0.388 | 0.3313 | 0.3 |
| 104 | 6.10 | 10.8 | 0.332 | 0.2971 | 0.3 |
| 105 | 6.18 | 10.8 | 0.322 | 0.2897 | 0.3 |
| 106 | 6.27 | 10.8 | 0.249 | 0.2795 | 0.2 |
| 107 | 6.34 | 10.8 | 0.274 | 0.2658 | 0.2 |
| 108 | 6.40 | 10.7 | 0.243 | 0.2659 | 0.2 |
| 109 | 6.47 | 10.7 | 0.217 | 0.2833 | 0.1 |
| 110 | 6.55 | 10.7 | 0.214 | 0.2712 | 0.1 |
| 111 | 6.61 | 10.7 | 0.280 | 0.2657 | 0.2 |
| 112 | 6.67 | 10.7 | 0.267 | 0.2630 | 0.2 |
| 113 | 6.71 | 10.7 | 0.242 | 0.2500 | 0.2 |
| 114 | 6.76 | 10.6 | 0.176 | 0.2629 | 0.1 |
| 115 | 6.82 | 10.6 | 0.243 | 0.2624 | 0.2 |
| 116 | 6.89 | 10.6 | 0.305 | 0.2309 | 0.3 |
| 117 | 7.00 | 10.6 | 0.377 | 0.2215 | 0.5 |
| 118 | 7.14 | 10.5 | 0.447 | 0.2220 | 0.6 |
| 119 | 7.25 | 10.5 | 0.402 | 0.2168 | 0.6 |
| 120 | 7.32 | 10.5 | 0.387 | 0.2135 | 0.5 |
| 121 | 7.44 | 10.4 | 0.359 | 0.2080 | 0.5 |
| 122 | 7.52 | 10.4 | 0.227 | 0.2169 | 0.2 |
| 123 | 7.58 | 10.4 | 0.228 | 0.2106 | 0.2 |
| 124 | 7.62 | 10.4 | 0.249 | 0.2083 | 0.2 |
| 125 | 7.68 | 10.4 | 0.237 | 0.2098 | 0.2 |
| 126 | 7.73 | 10.3 | 0.217 | 0.2152 | 0.2 |
| 127 | 7.79 | 10.3 | 0.289 | 0.2099 | 0.3 |
| 128 | 7.84 | 10.3 | 0.273 | 0.2052 | 0.3 |
| 129 | 7.90 | 10.3 | 0.302 | 0.2057 | 0.3 |
| 130 | 7.98 | 10.3 | 0.414 | 0.2089 | 0.6 |
| 131 | 8.08 | 10.2 | 0.485 | 0.2087 | 0.8 |
| 132 | 8.18 | 10.2 | 0.558 | 0.2212 | 0.9 |
| 133 | 8.26 | 10.2 | 0.543 | 0.2259 | 0.9 |
| 134 | 8.34 | 10.1 | 0.671 | 0.2295 | 1.3 |
| 135 | 8.48 | 10.1 | 0.797 | 0.2485 | 1.7 |
| 136 | 8.62 | 10.0 | 0.721 | 0.2545 | 1.4 |
| 137 | 8.81 | 10.0 | 1.083 | 0.2682 | 3.0 |
| 138 | 9.08 | 9.9 | 1.627 | 0.3041 | 6.5 |

The heat capacity comes to 1.54 MJ/(m³ K), and the last column to 0.125 W/(m K). The mean mode moves at 0.33 km/s and has a width of 0.25 THz, against a mean spacing between branches of 9.35/138 = 0.068 THz. Weighted by the particle conductivity, the median speed is 1.40 km/s, the median lifetime 3.2 ps and the median mean free path 3.8 nm.

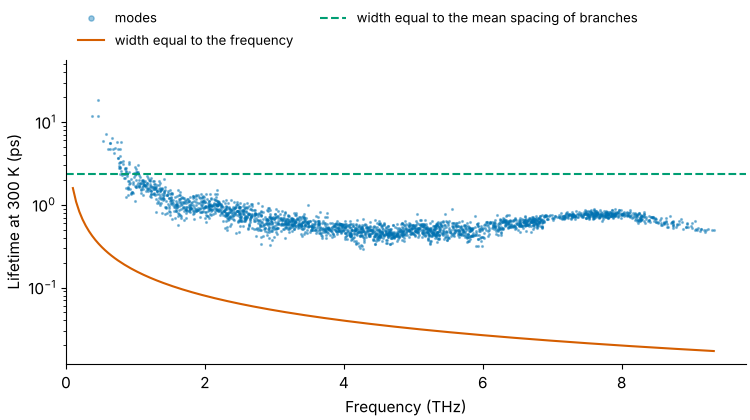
The lifetimes at 300 K of 2,500 modes of F1, picked at random from the mesh's distinct wave vectors. Modes below the dashed line overlap their neighbours, as do some above it where branches crowd. Below the solid line a mode would hardly oscillate, and none of those drawn lies there.

### The conductivity

Conductivities are in W/(m K). x, y and z are the Cartesian axes in which the conventional cell's unit vectors are a = (1.000, 0.000, 0.000), b = (−0.166, 0.986, 0.000), c = (−0.093, −0.306, 0.947).

| T (K) | xx | yy | zz | yz | xz | xy | Mean as particles | Mean between branches | Mean in total | Width ÷ frequency, capped at 100%, mean by heat capacity |
| --- | --- | --- | --- | --- | --- | --- | --- | --- | --- | --- |
| 50 | 1.010 | 0.864 | 0.762 | 0.083 | 0.071 | −0.003 | 0.766 | 0.113 | 0.878 | 1.1% |
| 100 | 0.674 | 0.602 | 0.570 | 0.032 | 0.033 | −0.006 | 0.343 | 0.272 | 0.615 | 2.3% |
| 150 | 0.624 | 0.571 | 0.557 | 0.023 | 0.025 | −0.009 | 0.236 | 0.348 | 0.584 | 3.4% |
| 200 | 0.599 | 0.556 | 0.551 | 0.020 | 0.021 | −0.010 | 0.182 | 0.386 | 0.568 | 4.5% |
| 300 | 0.567 | 0.533 | 0.539 | 0.017 | 0.018 | −0.009 | 0.125 | 0.421 | 0.546 | 6.7% |
| 400 | 0.545 | 0.517 | 0.527 | 0.016 | 0.016 | −0.008 | 0.095 | 0.434 | 0.530 | 8.9% |
| 500 | 0.530 | 0.504 | 0.517 | 0.015 | 0.014 | −0.008 | 0.077 | 0.440 | 0.517 | 11.1% |
| 600 | 0.517 | 0.493 | 0.508 | 0.014 | 0.013 | −0.007 | 0.064 | 0.442 | 0.506 | 13.3% |
| 750 | 0.501 | 0.479 | 0.496 | 0.013 | 0.011 | −0.006 | 0.052 | 0.440 | 0.492 | 16.6% |
| 900 | 0.488 | 0.467 | 0.484 | 0.012 | 0.010 | −0.005 | 0.043 | 0.436 | 0.479 | 19.9% |

At 300 K the principal values are 0.512, 0.552 and 0.575, and the terms between branches give 77% of the mean. From 300 to 600 K the mean goes as T to the power −0.11, where particles with a classical heat capacity would give −1. The value at 50 K hangs on few modes, and is the least sure.

With the heat capacity C, the mean conductivity gives the diffusivity κ/C, which sets how fast a change of temperature spreads, and the effusivity √(κC), which sets how much heat a surface takes up.

| T (K) | κ (W/(m K)) | C (MJ/(m³ K)) | Diffusivity (mm²/s) | Effusivity (W √s/(m² K)) |
| --- | --- | --- | --- | --- |
| 100 | 0.615 | 1.11 | 0.554 | 830 |
| 300 | 0.546 | 1.54 | 0.355 | 920 |
| 600 | 0.506 | 1.60 | 0.317 | 900 |

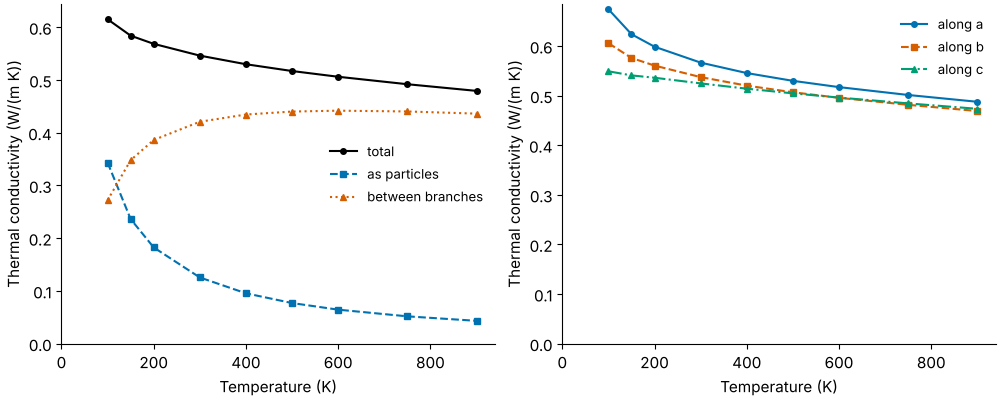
The lattice's thermal conductivity of F1, from the first run (on a mesh, with Lorentzian lines), as the mean over directions with its two parts (left), and in total along the conventional cell's axes (right).

### Which phonons carry it

| Frequency (THz) | Particle conductivity at 300 K (mW/(m K)) |
| --- | --- |
| 0.00 to 0.47 | 36.5 |
| 0.47 to 0.93 | 31.0 |
| 0.93 to 1.40 | 8.3 |
| 1.40 to 1.87 | 4.3 |
| 1.87 to 2.33 | 3.8 |
| 2.33 to 2.80 | 3.5 |
| 2.80 to 3.26 | 2.8 |
| 3.26 to 3.73 | 2.0 |
| 3.73 to 4.20 | 1.8 |
| 4.20 to 4.66 | 1.8 |
| 4.66 to 5.13 | 1.5 |
| 5.13 to 5.60 | 2.3 |
| 5.60 to 6.06 | 1.5 |
| 6.06 to 6.53 | 1.3 |
| 6.53 to 7.00 | 1.6 |
| 7.00 to 7.46 | 2.3 |
| 7.46 to 7.93 | 1.9 |
| 7.93 to 8.39 | 4.2 |
| 8.39 to 8.86 | 6.6 |
| 8.86 to 9.33 | 6.4 |

| Mean free path up to (nm) | Share of the particle conductivity |
| --- | --- |
| 0.12 | 1.2% |
| 0.24 | 9.4% |
| 0.48 | 23.7% |
| 0.96 | 37.0% |
| 1.9 | 45.8% |
| 3.9 | 50.8% |
| 7.7 | 60.6% |
| 15 | 73.9% |
| 31 | 84.4% |

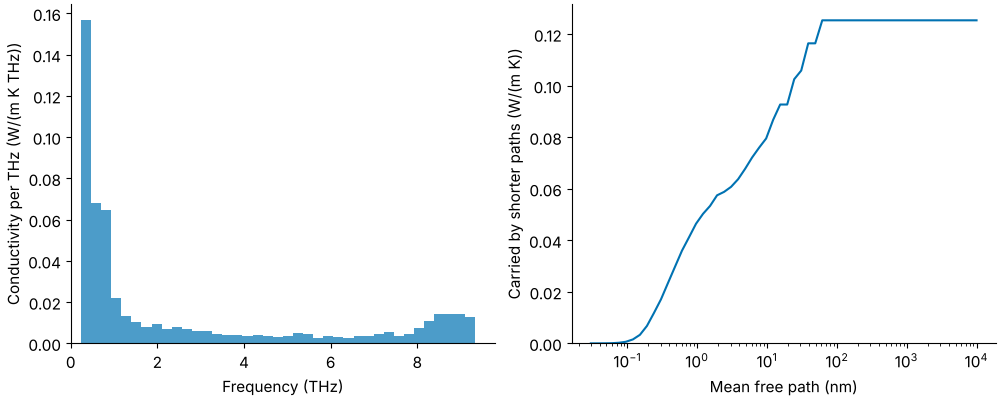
Which phonons of F1 carry the particle part of the conductivity at 300 K, by frequency (left) and accumulated over mean free path (right). Half of it comes from under 0.8 THz, and half from paths shorter than 3.8 nm.

Walls a distance L apart add a rate of about v/L to each mode. This is the mean conductivity with them, taking the terms between branches as unchanged, beside that of an isotopically pure crystal.

| T (K) | Large crystal | L = 10 nm | L = 30 nm | L = 100 nm | L = 1,000 nm | No isotopes |
| --- | --- | --- | --- | --- | --- | --- |
| 100 | 0.615 | 0.415 | 0.469 | 0.530 | 0.600 | 0.620 |
| 300 | 0.546 | 0.503 | 0.521 | 0.535 | 0.545 | 0.547 |
| 600 | 0.506 | 0.491 | 0.498 | 0.503 | 0.506 | 0.506 |

### Convergence

At 300 K, as means over directions in W/(m K):

| Run | Wave vectors | Range of the constants (Å) | As particles | Between branches | Total |
| --- | --- | --- | --- | --- | --- |
| Main | 96 | 6.38 | 0.125 | 0.421 | 0.546 |
| Coarser mesh | 36 | 6.38 | 0.108 | 0.416 | 0.524 |
| Coarser mesh and shorter range | 36 | 5.23 | 0.112 | 0.416 | 0.527 |

The bar below also uses the test against r²SCAN+rVV10 that was made for the thermal expansion, in which the potential's harmonic forces were 1.03 times DFT's, and its anharmonic ones 1.04 times.

The runs' differences give an error bar on the mean at 300 K. Where the finer mesh gives more, what a mesh misses is taken to go as its spacing. The particle part goes as the harmonic constants to the power 3.5, over the square of the cubic ones, and the coherence roughly as the root of the harmonic ones. Scaling each set to match DFT's forces gives the last two rows.

| Source | Arithmetic | Change (W/(m K)) |
| --- | --- | --- |
| Mesh, carried on to an endless one | (0.546 − 0.524)/(∛(96/36) − 1) | 0.057 |
| Range of the constants | 0.527 − 0.524 | 0.003 |
| The potential against DFT, in the particle part | 0.125 × (1.04²/1.03^3.5 − 1) | −0.003 |
| The potential against DFT, in the coherence | 0.421 × (1/√1.03 − 1) | −0.006 |

The root of the sum of their squares is 0.057 W/(m K).

A finite mesh misses the longest sound waves, and relaxation times treat collisions that keep the crystal momentum as if they resisted the flow. Both tend to make the value too low, and leaving out four-phonon scattering and defects makes it too high.

## The polymorph's values

At 300 K the mean is 0.55 ± 0.06 W/(m K). That bar is the mean's alone, and covers the mesh and the range of the third-order constants, and the potential's difference from DFT. It doesn't cover the harmonic supercell's size, four-phonon scattering, the shift of frequencies with temperature or defects, which may matter more.

At 300 K F1 conducts 0.567, 0.537 and 0.525 W/(m K) along its conventional axes a, b and c. Half of its particle part comes from mean free paths under 3.8 nm, and grains of 30 nm would bring the mean down to 0.521 W/(m K).

The potential has no spins, so magnetic order, its heat capacity and its coupling to the lattice are left out. In F1 55% of the rms force at 600 K isn't harmonic, so its values at that temperature and above are rough. For Hg in F1 61% of the rms force isn't harmonic at 300 K, so that element's motion is rough from there. No separate long-range electric term is added to the phonons, so the splitting of longitudinal from transverse optical modes is missing at Γ and rough near it. The values are for a perfect crystal, and assume that the phase survives at each temperature.




Further known sources of error: the mesh of k-points or wave vectors.